# The orderings of BaZn3Au5 on framework F2

BaZn3Au5 is treated as an alloy, with no charges. This lists ways in which its elements can be arranged on one framework, each relaxed, atoms and cell together. These energies come from a learned interatomic potential, not from DFT, and are for static structures at zero pressure.

Framework F2 was taken from state S268. In its cell of 36 atoms, Zn and Au share sites, which gives 225792840 arrangements. With the shared sites taken as alike it has space group Pmma, and 16 symmetry operations map the cell on itself. 1106 distinct ones were relaxed. A lattice cluster expansion proposed most of them, by importance sampling, but every energy is the potential's own. In 7 the atoms left the framework as they relaxed.

The mean cell, in Å and degrees: a 8.587, b 8.561, c 11.673, α 78.7, β 77.9, γ 116.1
Its other atoms, in fractional coordinates:
Ba 0.000 0.000 0.000
Ba 0.248 0.248 0.502
Ba 0.499 0.499 0.002
Ba 0.752 0.751 0.499
The shared sites:
1 0.025 0.347 0.121
2 0.598 0.277 0.619
3 0.895 0.220 0.383
4 0.470 0.149 0.875
5 0.046 0.714 0.248
6 0.961 0.291 0.751
7 0.747 0.253 0.999
8 0.999 0.502 0.500
9 0.123 0.130 0.250
10 0.378 0.374 0.751
11 0.841 0.532 0.122
12 0.780 0.098 0.624
13 0.720 0.410 0.376
14 0.659 0.972 0.879
15 0.777 0.472 0.749
16 0.224 0.521 0.253
17 0.524 0.849 0.121
18 0.101 0.780 0.620
19 0.396 0.718 0.382
20 0.972 0.653 0.877
21 0.543 0.208 0.249
22 0.468 0.789 0.751
23 0.249 0.751 0.002
24 0.496 0.999 0.495
25 0.620 0.629 0.251
26 0.871 0.869 0.751
27 0.350 0.035 0.118
28 0.284 0.595 0.624
29 0.219 0.909 0.375
30 0.157 0.471 0.879
31 0.282 0.966 0.750
32 0.725 0.019 0.252

Each line gives the elements on the shared sites in that order, the space group before relaxing if it isn't P1, the number of arrangements that symmetry makes the same as this one, the relaxed volume in Å³/atom, and the energy in meV per atom above the lowest state of BaZn3Au5 that the search found. These are the 100 lowest of the 1106, in no order.

Au Au Au Au Au Au Au Au Au Au Zn Zn Au Zn Zn Zn Au Au Au Au Au Au Au Au Zn Au Zn Zn Zn Zn Zn Zn, Cm, ×8, 19.38, +25.2
Au Au Au Au Au Au Au Au Zn Au Zn Zn Au Zn Zn Au Au Au Au Au Au Au Au Au Zn Au Zn Zn Zn Zn Zn Zn, ×16, 19.38, +40.0
Au Au Au Au Au Au Au Au Au Au Zn Zn Zn Zn Zn Zn Au Zn Zn Au Au Au Au Au Au Au Zn Au Au Zn Zn Zn, C2/m, ×4, 19.42, +32.1
Zn Zn Au Zn Zn Zn Au Au Zn Au Au Au Au Au Au Au Zn Au Zn Zn Zn Zn Au Zn Au Au Au Au Au Au Au Au, ×16, 19.48, +38.9
Au Au Au Au Au Au Au Au Zn Zn Zn Zn Zn Zn Zn Zn Au Au Au Au Au Au Au Au Au Au Zn Zn Au Au Zn Zn, Cm, ×8, 19.42, +38.2
Au Zn Zn Zn Zn Zn Au Au Zn Au Au Au Au Au Au Au Au Zn Zn Zn Zn Zn Au Au Au Au Zn Au Au Au Au Au, Cm, ×8, 19.43, +41.6
Au Zn Zn Zn Zn Zn Au Au Zn Au Au Au Au Au Au Au Zn Zn Zn Au Zn Zn Au Au Au Zn Au Au Au Au Au Au, C2/m, ×4, 19.42, +37.7
Zn Zn Zn Zn Zn Zn Au Au Au Au Au Au Au Au Au Au Zn Zn Zn Zn Zn Zn Au Au Au Au Au Au Au Au Au Au, Pmma, ×1, 19.32, +12.2
Zn Au Zn Zn Zn Zn Au Zn Au Au Au Au Au Au Au Au Zn Au Zn Zn Zn Zn Au Zn Au Au Au Au Au Au Au Au, Pm, ×4, 19.53, +39.7
Au Au Au Au Au Au Zn Au Au Au Zn Zn Zn Zn Zn Zn Au Au Au Au Au Au Zn Au Au Au Au Zn Zn Zn Zn Au, ×16, 19.50, +42.6
Au Au Au Zn Au Au Au Au Zn Au Zn Au Zn Zn Zn Zn Au Au Au Au Au Au Au Au Au Au Au Zn Zn Zn Zn Zn, Cm, ×8, 19.45, +41.5
Zn Zn Zn Zn Zn Zn Au Au Au Zn Au Au Au Au Au Au Zn Zn Au Zn Zn Zn Au Au Au Au Au Au Au Au Au Au, Cm, ×8, 19.40, +29.6
Au Au Au Au Au Au Au Au Au Au Zn Au Zn Zn Zn Zn Au Au Au Au Au Au Au Zn Au Au Zn Zn Zn Zn Zn Zn, ×16, 19.43, +26.9
Au Au Au Au Au Au Au Au Au Au Au Zn Zn Zn Zn Zn Au Au Zn Au Au Au Au Au Au Au Zn Zn Zn Zn Zn Zn, Cm, ×8, 19.40, +33.4
Zn Zn Zn Zn Zn Zn Au Au Au Au Au Au Au Au Au Au Zn Zn Au Zn Zn Zn Au Au Au Zn Au Au Au Au Au Au, Cm, ×8, 19.39, +28.4
Zn Zn Au Zn Zn Zn Au Au Au Au Au Au Au Au Au Au Zn Zn Zn Au Zn Zn Au Zn Zn Au Au Au Au Au Au Au, ×16, 19.48, +39.4
Au Zn Zn Zn Zn Zn Au Au Au Au Au Au Au Au Au Au Zn Zn Zn Zn Zn Zn Au Au Zn Au Au Au Au Au Au Au, Cm, ×8, 19.37, +24.8
Zn Zn Au Au Zn Zn Au Au Zn Au Au Au Au Au Au Au Zn Zn Zn Zn Zn Zn Zn Au Au Au Au Au Au Au Au Au, ×16, 19.49, +40.1
Zn Zn Au Zn Zn Zn Au Au Au Au Au Au Au Au Au Zn Zn Zn Au Zn Zn Zn Au Zn Au Au Au Au Au Au Au Au, Cm, ×8, 19.50, +36.1
Zn Zn Zn Zn Zn Zn Au Au Au Au Au Au Au Au Zn Au Zn Zn Zn Au Zn Zn Au Au Au Au Au Au Au Au Au Au, ×16, 19.39, +29.6
Zn Zn Au Zn Zn Zn Au Zn Au Au Au Au Au Au Au Au Zn Au Zn Zn Zn Zn Au Zn Au Au Au Au Au Au Au Au, C2/m, ×4, 19.53, +39.9
Zn Zn Au Zn Zn Zn Au Au Au Au Au Au Au Au Au Au Zn Zn Zn Zn Zn Zn Au Zn Au Au Au Au Au Au Au Au, ×16, 19.43, +26.9
Zn Zn Au Zn Zn Zn Au Au Au Au Zn Au Au Au Au Au Zn Zn Zn Zn Zn Zn Au Au Au Au Au Au Au Au Au Au, Cm, ×8, 19.42, +35.4
Au Zn Au Au Au Au Au Au Au Au Zn Au Zn Zn Zn Zn Au Au Au Au Au Au Au Zn Au Au Zn Zn Zn Zn Au Zn, ×16, 19.42, +40.2
Zn Zn Zn Zn Zn Zn Au Au Au Au Au Au Au Au Zn Au Zn Zn Zn Zn Zn Au Au Au Au Au Au Au Au Au Au Au, Fmm2, ×4, 19.36, +37.0
Au Zn Zn Zn Zn Zn Au Au Zn Au Au Au Au Au Au Au Au Zn Zn Au Zn Zn Zn Au Zn Au Au Au Au Au Au Au, ×16, 19.47, +42.5
Au Zn Zn Zn Zn Zn Zn Au Au Au Au Au Au Au Au Au Zn Zn Zn Au Zn Zn Zn Au Au Au Au Au Au Au Au Au, C2/m, ×4, 19.56, +40.1
Au Au Au Au Au Au Au Zn Au Au Zn Au Zn Zn Zn Zn Au Au Au Au Au Au Au Zn Au Au Zn Zn Au Zn Zn Zn, C2/m, ×4, 19.53, +39.9
Au Au Au Au Au Au Au Au Zn Au Au Zn Zn Zn Zn Zn Au Au Au Au Au Au Au Au Au Au Zn Zn Zn Zn Zn Zn, Cm, ×8, 19.37, +24.8
Zn Zn Zn Zn Zn Zn Zn Au Au Au Au Au Au Au Au Au Zn Zn Zn Zn Zn Au Au Au Au Au Au Au Au Au Au Au, Cm, ×8, 19.36, +31.4
Au Zn Zn Zn Zn Zn Au Au Au Au Au Au Au Zn Au Au Zn Zn Zn Zn Zn Zn Au Au Au Au Au Au Au Au Au Au, Cm, ×8, 19.41, +34.2
Au Au Au Au Au Au Au Au Au Au Zn Zn Zn Zn Zn Zn Au Au Zn Au Au Au Au Au Au Au Zn Zn Zn Zn Zn Au, ×16, 19.32, +33.7
Au Au Au Au Au Au Zn Au Au Au Au Zn Zn Au Zn Zn Au Au Au Au Au Au Au Au Zn Au Zn Zn Zn Zn Zn Zn, ×16, 19.49, +38.9
Zn Zn Zn Au Zn Zn Au Au Au Au Au Au Au Au Au Au Zn Zn Zn Au Zn Zn Zn Au Au Au Au Au Au Zn Au Au, ×16, 19.48, +41.4
Zn Au Au Zn Zn Zn Au Au Au Au Au Au Au Au Au Au Zn Zn Zn Zn Zn Zn Au Zn Au Au Au Au Au Au Au Zn, ×16, 19.48, +42.3
Zn Zn Zn Zn Zn Au Au Au Au Au Au Au Au Au Zn Au Zn Zn Zn Au Zn Zn Au Zn Au Au Au Au Au Au Au Au, ×16, 19.46, +39.8
Zn Au Au Au Au Au Au Au Au Au Zn Zn Zn Zn Zn Zn Au Au Au Au Au Au Au Au Au Au Zn Zn Zn Au Zn Zn, Cm, ×8, 19.39, +27.0
Au Au Au Au Au Au Au Au Au Zn Zn Zn Zn Zn Au Zn Au Zn Au Au Au Au Au Au Au Au Zn Au Zn Zn Zn Zn, ×16, 19.36, +40.6
Au Au Au Au Au Au Au Au Au Au Zn Zn Zn Zn Zn Zn Au Au Au Au Au Au Au Au Zn Au Zn Au Zn Zn Zn Zn, Cm, ×8, 19.39, +29.6
Zn Zn Zn Zn Zn Zn Au Au Au Au Au Au Au Au Au Zn Zn Zn Zn Zn Zn Au Au Au Au Au Au Au Au Au Au Au, Cm, ×8, 19.35, +37.4
Zn Zn Zn Zn Zn Zn Au Au Au Au Au Au Au Zn Au Au Au Zn Zn Zn Zn Zn Au Au Au Au Au Au Au Au Au Au, Cm, ×8, 19.39, +27.0
Au Au Au Au Au Au Au Au Au Au Zn Zn Zn Zn Zn Zn Au Au Au Au Au Au Au Zn Au Au Au Zn Zn Zn Zn Zn, ×16, 19.43, +28.8
Au Zn Zn Zn Zn Zn Au Au Au Au Au Zn Au Au Au Au Zn Zn Zn Zn Zn Zn Au Au Au Au Au Au Au Au Au Au, Cm, ×8, 19.41, +34.9
Au Au Zn Zn Zn Zn Au Au Au Au Au Zn Au Au Au Au Zn Zn Zn Zn Zn Zn Au Au Au Au Au Au Au Zn Au Au, Cm, ×8, 19.44, +42.7
Zn Zn Zn Zn Au Zn Au Au Au Au Au Au Zn Au Au Au Zn Zn Zn Zn Zn Zn Au Au Au Au Au Au Au Au Au Au, ×16, 19.33, +33.7
Zn Zn Zn Zn Au Zn Au Au Au Zn Au Au Au Au Au Au Zn Zn Zn Zn Zn Zn Au Au Au Au Au Au Au Au Au Au, C2, ×8, 19.32, +31.8
Zn Au Zn Au Zn Zn Zn Au Au Au Au Au Au Au Au Au Zn Zn Zn Zn Zn Zn Au Zn Au Au Au Au Au Au Au Au, C2, ×8, 19.55, +42.7
Zn Zn Zn Zn Zn Zn Au Au Au Au Au Au Au Au Au Zn Zn Au Au Zn Zn Zn Au Au Au Au Au Zn Au Au Au Au, ×16, 19.44, +39.2
Au Au Au Au Au Au Au Au Au Au Zn Au Au Zn Zn Zn Au Au Au Au Au Au Au Zn Zn Au Zn Zn Zn Zn Zn Zn, ×16, 19.50, +38.0
Au Zn Zn Zn Zn Zn Au Au Au Au Au Au Au Au Au Au Zn Au Zn Zn Zn Zn Au Zn Zn Au Au Au Au Au Au Au, ×16, 19.48, +39.2
Au Au Au Au Au Au Zn Au Au Au Au Zn Zn Zn Zn Zn Au Au Au Au Au Au Zn Au Au Au Zn Au Zn Zn Zn Zn, Cm, ×8, 19.54, +42.7
Au Zn Zn Zn Zn Zn Au Au Au Au Au Au Au Au Au Au Zn Zn Zn Au Zn Zn Au Au Au Au Au Au Zn Zn Au Au, Cm, ×8, 19.45, +43.2
Zn Au Zn Zn Zn Zn Au Au Zn Au Au Zn Au Au Au Au Zn Zn Au Zn Zn Zn Au Au Au Au Au Au Au Au Au Au, Cm, ×8, 19.42, +39.8
Au Au Au Au Zn Au Au Au Au Au Au Zn Zn Zn Zn Au Zn Au Au Au Au Au Au Au Au Au Zn Zn Zn Zn Zn Zn, ×16, 19.44, +40.5
Au Zn Zn Zn Zn Zn Au Au Au Au Zn Au Au Au Au Au Zn Zn Zn Au Zn Zn Au Au Au Au Au Au Zn Au Au Au, Cm, ×8, 19.45, +43.2
Zn Zn Zn Zn Au Zn Au Au Au Au Au Au Au Au Au Zn Zn Zn Zn Zn Zn Zn Au Au Au Au Au Au Au Au Au Au, Fmm2, ×4, 19.38, +31.8
Zn Zn Zn Zn Zn Zn Au Au Au Au Zn Au Au Au Au Au Au Zn Zn Zn Zn Zn Au Au Au Au Au Au Au Au Au Au, Cm, ×8, 19.41, +33.4
Au Au Au Au Au Au Au Au Au Au Zn Zn Zn Au Zn Zn Au Au Au Zn Au Au Au Au Au Au Zn Zn Zn Zn Zn Zn, Cm, ×8, 19.41, +33.4
Zn Zn Au Zn Zn Zn Au Zn Au Zn Au Au Au Au Au Au Zn Au Zn Zn Zn Zn Au Au Au Au Au Au Au Au Au Au, ×16, 19.47, +36.8
Zn Zn Zn Au Zn Zn Zn Au Au Zn Au Au Au Zn Au Au Au Zn Zn Au Zn Zn Au Au Au Au Au Au Au Au Au Au, ×16, 19.48, +41.8
Zn Zn Au Zn Zn Zn Au Au Zn Au Au Au Au Au Au Au Zn Zn Zn Zn Zn Zn Au Au Au Au Au Au Au Au Au Au, Cm, ×8, 19.38, +25.2
Zn Zn Zn Zn Zn Zn Au Zn Au Au Au Au Au Au Au Au Zn Au Au Zn Zn Zn Au Au Au Au Au Zn Au Au Au Au, ×16, 19.47, +34.7
Au Au Au Au Au Au Au Au Au Au Zn Zn Zn Zn Zn Zn Au Au Au Au Au Au Zn Zn Au Au Au Au Zn Zn Zn Zn, ×16, 19.55, +39.8
Au Au Au Au Au Au Au Au Au Au Zn Zn Zn Zn Zn Zn Au Au Zn Au Au Au Au Zn Au Au Zn Au Au Zn Zn Zn, ×16, 19.47, +34.7
Au Au Au Au Au Au Au Au Au Au Zn Zn Zn Zn Zn Zn Au Au Au Au Au Au Au Au Au Au Zn Zn Zn Zn Zn Zn, Pmma, ×1, 19.32, +12.2
Zn Zn Zn Au Zn Zn Au Au Au Au Au Au Au Zn Au Au Zn Zn Zn Zn Zn Zn Au Au Au Au Au Au Au Au Au Au, Cm, ×8, 19.38, +28.2
Zn Zn Zn Zn Zn Zn Au Au Au Au Au Au Au Au Au Au Au Zn Zn Zn Zn Zn Au Au Au Au Au Au Au Au Zn Au, ×16, 19.41, +34.0
Au Zn Zn Zn Zn Zn Zn Au Au Au Au Au Au Au Au Au Au Zn Zn Zn Zn Zn Au Zn Au Au Au Au Au Au Au Au, Cm, ×8, 19.53, +40.4
Zn Zn Zn Zn Zn Zn Au Au Au Au Au Au Au Au Au Au Zn Au Au Zn Zn Zn Au Au Au Au Au Zn Zn Au Au Au, C2/m, ×4, 19.42, +32.1
Zn Zn Zn Zn Zn Au Au Au Au Au Zn Au Au Au Au Au Zn Zn Zn Au Zn Zn Au Au Au Au Au Au Au Zn Au Au, ×16, 19.36, +42.3
Zn Zn Zn Au Zn Zn Au Zn Au Au Au Au Au Au Au Au Au Zn Zn Zn Zn Zn Au Au Zn Au Au Au Au Au Au Au, ×16, 19.50, +41.3
Au Au Au Au Au Au Au Au Au Au Zn Zn Zn Au Zn Zn Au Au Au Au Au Zn Au Au Au Au Zn Zn Zn Zn Zn Zn, ×16, 19.38, +29.6
Zn Zn Zn Zn Zn Zn Au Au Au Au Au Au Au Au Au Au Zn Zn Zn Zn Au Zn Au Au Au Au Au Zn Au Au Au Au, ×16, 19.34, +37.2
Zn Zn Zn Au Zn Zn Au Au Au Au Au Au Au Au Au Au Zn Zn Zn Au Zn Zn Au Au Au Au Au Au Au Zn Zn Au, ×16, 19.38, +38.8
Au Zn Au Au Au Au Au Au Au Au Zn Zn Au Zn Zn Zn Au Zn Au Au Au Au Au Au Au Au Zn Zn Au Zn Zn Zn, Pm, ×4, 19.43, +38.8
Au Zn Au Au Au Au Au Au Au Au Zn Zn Au Zn Zn Zn Au Au Au Au Au Au Au Au Zn Au Au Zn Zn Zn Zn Zn, Cm, ×8, 19.43, +38.7
Au Au Au Au Au Au Au Au Au Au Zn Zn Zn Zn Zn Zn Au Au Au Au Au Au Au Zn Au Au Zn Zn Zn Zn Zn Au, Cm, ×8, 19.38, +31.3
Au Zn Au Zn Zn Zn Zn Au Zn Au Au Au Au Au Au Au Au Zn Zn Zn Zn Zn Au Au Zn Au Au Au Au Au Au Au, ×16, 19.48, +42.7
Zn Zn Zn Zn Au Zn Au Au Au Au Au Au Au Au Au Au Zn Zn Zn Zn Zn Zn Au Au Zn Au Au Au Au Au Au Au, Cm, ×8, 19.34, +32.5
Au Zn Zn Zn Zn Zn Zn Au Au Au Au Au Au Au Au Au Au Zn Zn Zn Zn Zn Au Au Au Au Au Au Au Au Au Zn, Cm, ×8, 19.45, +35.4
Au Au Au Au Au Au Au Zn Zn Au Zn Au Zn Zn Zn Zn Au Au Au Au Au Au Au Au Au Au Au Zn Zn Zn Zn Zn, ×16, 19.49, +40.1
Zn Zn Au Zn Zn Zn Au Zn Zn Au Au Au Au Au Au Au Zn Zn Zn Au Zn Zn Au Au Au Au Au Au Au Au Au Au, ×16, 19.49, +39.3
Zn Zn Zn Zn Zn Zn Au Au Au Au Au Au Au Au Au Au Zn Au Au Zn Zn Zn Au Zn Zn Au Au Au Au Au Au Au, ×16, 19.50, +38.0
Zn Zn Zn Zn Zn Zn Zn Au Au Au Au Au Au Au Au Au Zn Au Au Zn Zn Zn Au Au Au Au Au Zn Au Au Au Au, ×16, 19.48, +37.3
Zn Zn Zn Zn Zn Zn Au Au Au Au Au Au Au Au Au Au Zn Zn Au Au Zn Zn Au Zn Au Zn Au Au Au Au Au Au, ×16, 19.48, +38.9
Zn Au Zn Zn Zn Zn Au Au Au Au Au Zn Au Au Au Au Au Zn Zn Zn Zn Zn Au Au Zn Au Au Au Au Au Au Au, Cm, ×8, 19.43, +41.5
Zn Zn Au Zn Zn Zn Au Au Au Au Au Au Au Au Au Au Zn Zn Zn Zn Zn Zn Au Au Au Au Zn Au Au Au Au Au, Cm, ×8, 19.41, +33.4
Au Au Zn Au Au Au Au Au Au Au Zn Zn Au Zn Zn Zn Au Au Au Au Au Au Au Au Au Au Zn Zn Zn Zn Zn Zn, Cm, ×8, 19.38, +28.2
Zn Zn Au Zn Zn Zn Au Au Au Au Au Au Au Zn Au Au Zn Zn Zn Zn Zn Zn Au Au Au Au Au Au Au Au Au Au, Cm, ×8, 19.40, +33.1
Zn Au Zn Zn Zn Zn Au Au Zn Au Au Au Au Au Au Au Au Zn Zn Zn Zn Zn Au Au Zn Au Au Au Au Au Au Au, Cm, ×8, 19.42, +37.3
Au Au Au Au Au Au Au Au Au Zn Zn Zn Zn Zn Au Zn Au Au Au Au Au Au Au Zn Au Au Zn Au Zn Zn Zn Zn, ×16, 19.42, +41.9
Au Au Au Zn Au Au Au Au Au Au Zn Zn Zn Zn Zn Zn Au Au Au Au Au Au Zn Au Au Au Au Zn Zn Zn Au Zn, ×16, 19.46, +38.2
Zn Zn Zn Zn Au Zn Au Au Au Au Au Au Au Au Au Au Zn Zn Zn Zn Zn Zn Zn Au Au Au Au Au Au Au Au Au, Cm, ×8, 19.37, +31.2
Zn Au Zn Zn Zn Zn Au Au Au Au Au Au Au Au Au Au Zn Zn Zn Zn Zn Zn Zn Au Au Au Au Au Au Au Au Au, ×16, 19.43, +28.7
Au Au Au Zn Au Au Au Au Zn Au Zn Zn Zn Au Zn Zn Zn Au Au Au Au Au Au Au Au Au Au Zn Zn Au Zn Zn, Cm, ×8, 19.46, +43.2
Au Au Au Au Au Zn Au Au Au Au Zn Au Zn Zn Zn Zn Au Au Zn Au Au Au Au Au Au Au Zn Au Zn Zn Zn Zn, ×16, 19.41, +39.5
Zn Au Zn Zn Zn Zn Au Au Au Au Au Au Au Au Zn Au Zn Au Zn Zn Zn Zn Au Au Au Au Au Au Zn Au Au Au, ×16, 19.41, +39.5
Zn Zn Zn Zn Zn Zn Au Au Au Au Au Au Au Au Au Au Zn Au Zn Zn Zn Au Au Au Au Zn Au Zn Au Au Au Au, ×16, 19.37, +40.6
Au Au Au Au Au Au Au Au Au Au Zn Zn Zn Au Zn Zn Au Au Zn Au Au Au Au Au Au Zn Zn Zn Au Zn Zn Zn, Cm, ×8, 19.42, +41.5
Au Au Au Au Au Au Au Au Au Au Zn Zn Zn Zn Zn Zn Au Au Zn Au Au Au Au Au Au Au Au Zn Zn Zn Zn Zn, Cm, ×8, 19.41, +35.4

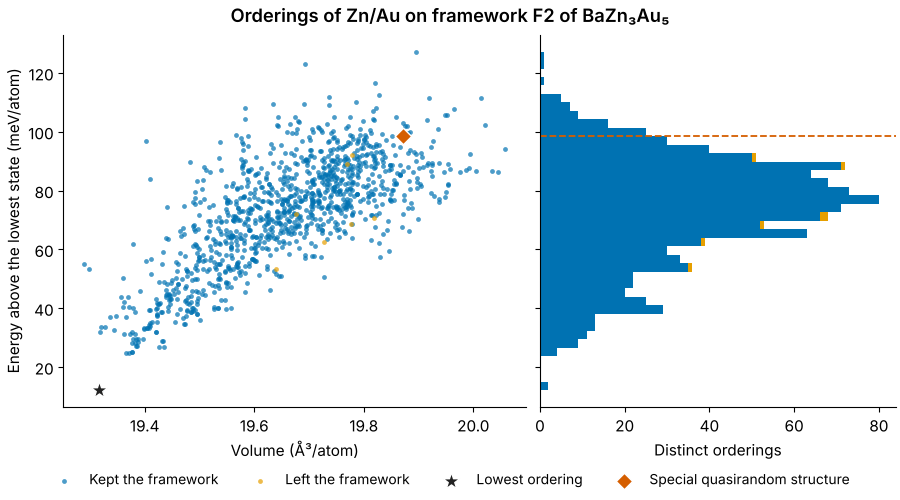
A sample of 1,106 orderings of Zn/Au in the 36-atom cell of framework F2, weighted towards low energies, lies from +12.2 to +127.3 meV/atom once relaxed. The special quasirandom structure lies at +98.6. In 7 the atoms left the framework.
